# Isotope shifts of the vibrations: Bi3SbW3I32, polymorph S8

The nominal charges in Bi3SbW3I32 are Bi +3, Sb +5, W +6 and I -1.

The modes are from r²SCAN+rVV10, in our DFT code. The log of the vibrations tells of the occupations.

Changing an isotope changes the masses and leaves the force constants alone, so the shifts show which atoms each line belongs to. The dynamical matrix was built again from the force constants that were calculated for the vibrations at Γ, with each of the elements below in turn given another mass, and modes were paired by the overlap of their eigenvectors. A star marks a pair whose squared overlap is under 0.7, where the new mass mixes neighbouring modes and the shift means little. The masses are physical constants.

| Element | Usual mass (amu) | Substituted mass (amu) |
| --- | --- | --- |
| Sb | 121.760 | 122.904 |

| cm⁻¹ | Symmetry | Sb's share (%), and shift with ¹²³Sb (cm⁻¹) |
| --- | --- | --- |
| 7.5 | A | 2, 0.00 |
| 11.5 | A | 2, 0.00 |
| 18.0 | A | 0, 0.00 |
| 18.4 | A | 1, 0.00 |
| 20.0 | A | 0, 0.00 |
| 22.6 | A | 2, 0.00 |
| 23.6 | A | 2, 0.00 |
| 26.1 | A | 0, 0.00 |
| 26.6 | A | 2, 0.00 |
| 26.8 | A | 1, 0.00 |
| 29.3 | A | 1, 0.00 |
| 29.5 | A | 1, 0.00 |
| 30.2 | A | 0, 0.00 |
| 30.4 | A | 3, 0.00 |
| 31.7 | A | 4, -0.01 |
| 32.8 | A | 2, 0.00 |
| 33.0 | A | 1, 0.00 |
| 33.5 | A | 0, 0.00 |
| 34.6 | A | 1, 0.00 |
| 35.3 | A | 2, 0.00 |
| 36.4 | A | 2, 0.00 |
| 36.9 | A | 2, 0.00 |
| 37.9 | A | 4, -0.01 |
| 38.6 | A | 0, 0.00 |
| 39.3 | A | 3, -0.01 |
| 40.0 | A | 1, 0.00 |
| 40.7 | A | 0, 0.00 |
| 41.4 | A | 0, 0.00 |
| 42.2 | A | 3, -0.01 |
| 42.6 | A | 1, 0.00 |
| 44.4 | A | 2, 0.00 |
| 45.7 | A | 3, -0.01 |
| 45.9 | A | 1, 0.00 |
| 46.4 | A | 2, 0.00 |
| 48.6 | A | 0, 0.00 |
| 48.9 | A | 0, 0.00 |
| 49.6 | A | 1, 0.00 |
| 50.5 | A | 2, 0.00 |
| 52.1 | A | 1, 0.00 |
| 52.8 | A | 1, 0.00 |
| 53.8 | A | 1, 0.00 |
| 55.1 | A | 2, 0.00 |
| 56.0 | A | 0, 0.00 |
| 56.4 | A | 1, 0.00 |
| 56.9 | A | 1, 0.00 |
| 58.2 | A | 1, 0.00 |
| 59.3 | A | 2, 0.00 |
| 60.4 | A | 3, -0.01 |
| 61.8 | A | 3, -0.01 |
| 62.8 | A | 1, 0.00 |
| 63.7 | A | 5, -0.02 |
| 64.4 | A | 3, -0.01 |
| 65.0 | A | 7, -0.02 |
| 67.0 | A | 3, -0.01 |
| 68.2 | A | 8, -0.03 |
| 69.9 | A | 9, -0.03 |
| 71.4 | A | 1, 0.00 |
| 72.6 | A | 8, -0.03 |
| 75.4 | A | 1, -0.01 |
| 75.9 | A | 6, -0.02 |
| 77.7 | A | 1, 0.00 |
| 79.7 | A | 1, 0.00 |
| 82.5 | A | 0, 0.00 |
| 83.7 | A | 3, -0.01 |
| 85.9 | A | 4, -0.02 |
| 87.6 | A | 4, -0.01 |
| 87.9 | A | 0, 0.00 |
| 89.3 | A | 1, 0.00 |
| 90.1 | A | 2, -0.01 |
| 91.0 | A | 2, -0.01 |
| 91.6 | A | 0, 0.00 |
| 91.9 | A | 2, -0.01 |
| 92.7 | A | 0, 0.00 |
| 93.0 | A | 0, 0.00 |
| 94.2 | A | 0, 0.00 |
| 95.1 | A | 0, 0.00 |
| 95.7 | A | 0, 0.00 |
| 96.6 | A | 0, 0.00 |
| 97.0 | A | 0, 0.00 |
| 97.4 | A | 1, 0.00 |
| 99.1 | A | 0, 0.00 |
| 100.4 | A | 0, 0.00 |
| 100.8 | A | 0, 0.00 |
| 104.6 | A | 1, 0.00 |
| 106.9 | A | 0, 0.00 |
| 108.3 | A | 1, -0.01 |
| 109.8 | A | 2, -0.01 |
| 116.0 | A | 0, 0.00 |
| 119.0 | A | 1, -0.01 |
| 120.4 | A | 9, -0.05 |
| 121.6 | A | 6, -0.04 |
| 122.3 | A | 0, 0.00 |
| 125.0 | A | 6, -0.04 |
| 126.4 | A | 1, -0.01 |
| 128.6 | A | 8, -0.05 |
| 129.8 | A | 2, -0.01 |
| 131.4 | A | 6, -0.03 |
| 134.3 | A | 1, 0.00 |
| 135.8 | A | 0, 0.00 |
| 141.7 | A | 18, -0.12 |
| 145.2 | A | 22, -0.15 |
| 147.5 | A | 6, -0.04 |
| 149.2 | A | 6, -0.04 |
| 158.8 | A | 8, -0.06 |
| 162.9 | A | 3, -0.02 |
| 165.5 | A | 36, -0.27 |
| 167.6 | A | 1, 0.00 |
| 171.3 | A | 0, 0.00 |
| 172.0 | A | 0, 0.00 |
| 173.1 | A | 1, -0.01 |
| 177.5 | A | 2, -0.02 |
| 182.9 | A | 2, -0.01 |
| 188.9 | A | 1, 0.00 |
| 203.9 | A | 0, 0.00 |

For a small change of mass, or a mode that the element dominates, and unless the mode mixes with a near one of its own symmetry, a shift is close to ω[√(1 − s(1 − m/m′)) − 1], where m and m′ are the two masses and s is the element's share of the kinetic energy. That is exact for a diatomic molecule, and for any mode to first order in the change of mass. For the mode at 166 cm⁻¹ (A) with ¹²³Sb that is 165.5 × [√(1 − 0.356 × 0.0093) − 1] = -0.27 cm⁻¹, against -0.27 from the whole matrix. The shifts are harmonic, and leave out the change of volume and the disorder of a mixture of isotopes.

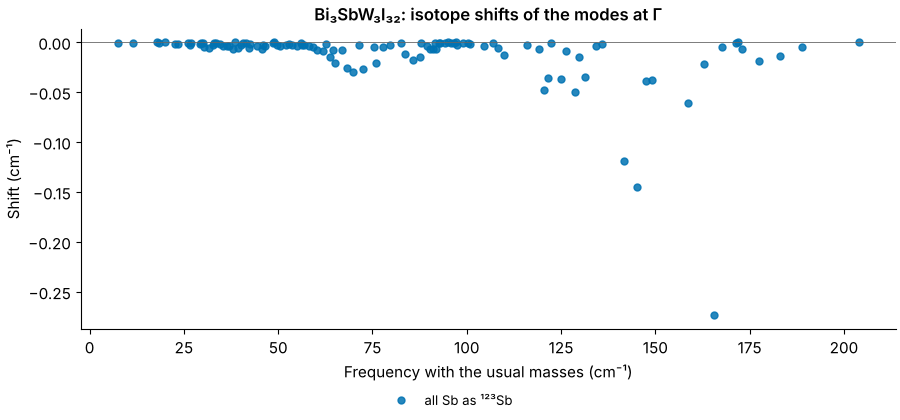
How far each real mode at Γ of polymorph S8 of Bi3SbW3I32 moves when all atoms of one element are given another isotope's mass.
